# Thermoelectric transport: Li2Cr2AsBr5, polymorph S634

The bands are VASP's, in r²SCAN, with a Hubbard U where the polymorph has one.

The nominal charges in Li2Cr2AsBr5 are Li +1, Cr +3, As -3 and Br -1.

## Thermoelectric transport in Li2Cr2AsBr5 (S634)

The values are those of state S634, which stands for the polymorph. The bands, and any rates of scattering, are those of the calculation of the carriers.

### From the bands alone

The Seebeck coefficient S is the mean entropy that a carrier takes with it, over its charge. It depends on how the time between collisions changes with energy, and not on its size, so with few carriers, all of one kind, the bands nearly settle it. Rigid bands are filled to each doping. Two simple models show how much it hangs on the scattering: one time for all carriers, and a rate in proportion to the density of states, as sound waves give. σ/τ is the conductivity for each second of that one time. A mean S is tr(σS)/tr σ, in which each direction counts by its conductivity, so off-diagonal terms can put it outside the three entries shown. The second model's rate can turn the sign of S, which is that model's doing and no prediction. Where heat excites about as many carriers as the doping gives, electrons and holes cancel in S, which then hangs on the gap and on the ratio of their times.

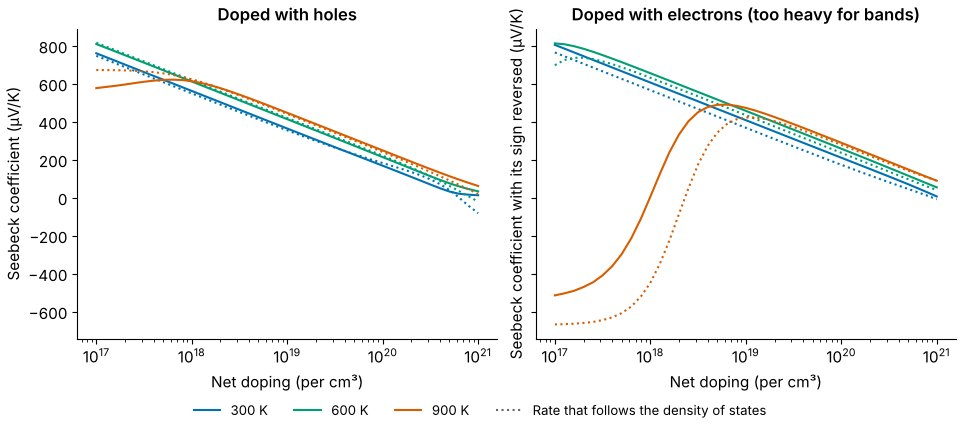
The Seebeck coefficient of Li2Cr2AsBr5 (S634) from its bands alone, for grains side by side. Solid lines give every carrier the same time between collisions, and dotted ones a rate of scattering in proportion to the density of states. Where the carriers are too heavy for bands, the values are only formal.

With holes, BoltzTraP2's sums give the following, with S in μV/K:

| T (K) | Net doping per cm³ | Fermi level into the band (eV) | S xx | S yy | S zz | Mean S | Mean S in the second model | σ/τ (S/(m s)) |
| --- | --- | --- | --- | --- | --- | --- | --- | --- |
| 300 | 10¹⁷ | −0.168 | +766 | +693 | +700 | +761 | +747 | 2.17×10¹⁵ |
| 300 | 3×10¹⁷ | −0.140 | +672 | +598 | +605 | +666 | +653 | 6.52×10¹⁵ |
| 300 | 10¹⁸ | −0.108 | +568 | +494 | +502 | +562 | +549 | 2.17×10¹⁶ |
| 300 | 3×10¹⁸ | −0.080 | +473 | +400 | +407 | +468 | +455 | 6.51×10¹⁶ |
| 300 | 10¹⁹ | −0.048 | +370 | +296 | +303 | +364 | +355 | 2.16×10¹⁷ |
| 300 | 3×10¹⁹ | −0.017 | +276 | +200 | +208 | +270 | +268 | 6.43×10¹⁷ |
| 300 | 10²⁰ | +0.023 | +173 | +91 | +103 | +168 | +182 | 2.08×10¹⁸ |
| 300 | 3×10²⁰ | +0.084 | +76 | −7 | +17 | +74 | +101 | 5.80×10¹⁸ |
| 300 | 10²¹ | +0.239 | +2 | +146 | +148 | +13 | −82 | 1.14×10¹⁹ |
| 600 | 10¹⁷ | −0.385 | +811 | +810 | +787 | +809 | +816 | 1.87×10¹⁵ |
| 600 | 3×10¹⁷ | −0.328 | +717 | +722 | +707 | +716 | +722 | 5.59×10¹⁵ |
| 600 | 10¹⁸ | −0.266 | +613 | +619 | +605 | +612 | +618 | 1.86×10¹⁶ |
| 600 | 3×10¹⁸ | −0.209 | +519 | +525 | +510 | +517 | +524 | 5.58×10¹⁶ |
| 600 | 10¹⁹ | −0.146 | +415 | +422 | +408 | +413 | +420 | 1.86×10¹⁷ |
| 600 | 3×10¹⁹ | −0.087 | +320 | +332 | +316 | +318 | +325 | 5.53×10¹⁷ |
| 600 | 10²⁰ | −0.016 | +214 | +247 | +224 | +214 | +221 | 1.79×10¹⁸ |
| 600 | 3×10²⁰ | +0.067 | +116 | +217 | +175 | +117 | +118 | 4.88×10¹⁸ |
| 600 | 10²¹ | +0.198 | +23 | +172 | +164 | +33 | −21 | 9.75×10¹⁸ |
| 900 | 10¹⁷ | −0.513 | +634 | +172 | −95 | +577 | +672 | 6.63×10¹⁵ |
| 900 | 3×10¹⁷ | −0.493 | +640 | +337 | +78 | +609 | +666 | 8.25×10¹⁵ |
| 900 | 10¹⁸ | −0.438 | +618 | +590 | +446 | +614 | +624 | 1.61×10¹⁶ |
| 900 | 3×10¹⁸ | −0.361 | +545 | +621 | +568 | +547 | +543 | 4.29×10¹⁶ |
| 900 | 10¹⁹ | −0.268 | +444 | +537 | +501 | +447 | +441 | 1.40×10¹⁷ |
| 900 | 3×10¹⁹ | −0.181 | +350 | +447 | +412 | +353 | +346 | 4.16×10¹⁷ |
| 900 | 10²⁰ | −0.081 | +246 | +352 | +316 | +249 | +240 | 1.34×10¹⁸ |
| 900 | 3×10²⁰ | +0.021 | +150 | +278 | +241 | +155 | +140 | 3.58×10¹⁸ |
| 900 | 10²¹ | +0.158 | +51 | +197 | +172 | +62 | +20 | 7.76×10¹⁸ |

With four different tenths of the k-points left out of the fit, the mean S at 300 K and 10¹⁹ holes per cm³ is +364.3, +364.4, +364.3 and +364.5.

With electrons, which are too heavy for band transport, so that these are formal values, BoltzTraP2's sums give the following, with S in μV/K:

| T (K) | Net doping per cm³ | Fermi level into the band (eV) | S xx | S yy | S zz | Mean S | Mean S in the second model | σ/τ (S/(m s)) |
| --- | --- | --- | --- | --- | --- | --- | --- | --- |
| 300 | 10¹⁷ | −0.195 | −835 | −796 | −806 | −805 | −765 | 5.64×10¹⁴ |
| 300 | 3×10¹⁷ | −0.167 | −740 | −702 | −712 | −710 | −670 | 1.69×10¹⁵ |
| 300 | 10¹⁸ | −0.136 | −636 | −598 | −608 | −607 | −566 | 5.63×10¹⁵ |
| 300 | 3×10¹⁸ | −0.107 | −541 | −503 | −513 | −512 | −472 | 1.69×10¹⁶ |
| 300 | 10¹⁹ | −0.076 | −438 | −400 | −409 | −408 | −368 | 5.59×10¹⁶ |
| 300 | 3×10¹⁹ | −0.047 | −343 | −306 | −315 | −314 | −274 | 1.65×10¹⁷ |
| 300 | 10²⁰ | −0.012 | −240 | −204 | −210 | −210 | −173 | 5.15×10¹⁷ |
| 300 | 3×10²⁰ | +0.025 | −144 | −116 | −113 | −116 | −85 | 1.30×10¹⁸ |
| 300 | 10²¹ | +0.085 | −21 | −51 | 0 | −6 | +8 | 2.27×10¹⁸ |
| 600 | 10¹⁷ | −0.444 | −763 | −879 | −847 | −813 | −698 | 3.02×10¹⁴ |
| 600 | 3×10¹⁷ | −0.387 | −761 | −792 | −758 | −755 | −721 | 8.87×10¹⁴ |
| 600 | 10¹⁸ | −0.325 | −668 | −689 | −655 | −656 | −632 | 2.95×10¹⁵ |
| 600 | 3×10¹⁸ | −0.268 | −574 | −594 | −560 | −561 | −538 | 8.83×10¹⁵ |
| 600 | 10¹⁹ | −0.205 | −471 | −491 | −456 | −457 | −435 | 2.93×10¹⁶ |
| 600 | 3×10¹⁹ | −0.148 | −376 | −397 | −361 | −363 | −340 | 8.69×10¹⁶ |
| 600 | 10²⁰ | −0.083 | −271 | −295 | −257 | −258 | −236 | 2.77×10¹⁷ |
| 600 | 3×10²⁰ | −0.019 | −172 | −207 | −160 | −162 | −142 | 7.36×10¹⁷ |
| 600 | 10²¹ | +0.068 | −54 | −129 | −51 | −54 | −40 | 1.59×10¹⁸ |
| 900 | 10¹⁷ | −0.594 | +611 | −23 | −259 | +515 | +668 | 5.41×10¹⁵ |
| 900 | 3×10¹⁷ | −0.574 | +569 | −209 | −385 | +418 | +647 | 4.61×10¹⁵ |
| 900 | 10¹⁸ | −0.519 | +289 | −546 | −556 | −5 | +448 | 3.89×10¹⁵ |
| 900 | 3×10¹⁸ | −0.442 | −286 | −632 | −565 | −441 | −148 | 6.47×10¹⁵ |
| 900 | 10¹⁹ | −0.349 | −456 | −559 | −482 | −473 | −422 | 1.93×10¹⁶ |
| 900 | 3×10¹⁹ | −0.263 | −392 | −468 | −389 | −392 | −376 | 5.67×10¹⁶ |
| 900 | 10²⁰ | −0.168 | −291 | −366 | −285 | −289 | −278 | 1.83×10¹⁷ |
| 900 | 3×10²⁰ | −0.075 | −193 | −277 | −189 | −194 | −185 | 5.01×10¹⁷ |
| 900 | 10²¹ | +0.043 | −81 | −194 | −81 | −89 | −90 | 1.21×10¹⁸ |

With four different tenths of the k-points left out of the fit, the mean S at 300 K and 10¹⁹ electrons per cm³ is −408.0, −407.9, −408.2 and −408.2.

### Limits

The error bar on a Seebeck coefficient from the bands alone is its largest change when a tenth of the k-points is left out of the fit. That covers the sampling alone, and not the functional or the model. Along (−0.03, 0.40, 0.92) and (0.01, 0.92, −0.40) the holes' mass is over 3, so their motion that way would be by hopping, and band transport's values along it aren't to be believed. Spin–orbit coupling is left out of S634, though heavy elements make up much of a band edge in the run that relaxed the cell, so that side's mass is uncertain. U − J is 2.1 eV on Cr d, as fixed by matching HSE06's moment in this compound. The moments were started parallel, which needn't be the lowest order, and the cell ended with 12.0 μB. That state is kept at every temperature. That parts the two spins' edges by 243 meV for holes and over 1.2 eV for electrons. Once heat disorders the moments both spins would count alike, which can double a band's effective density of states and add up to (k/e) ln 2 to the size of its Seebeck coefficient. Any open shell's filling is the one in which the run settled, and wasn't compared with others. No power factor is given. Moments that heat has disordered would scatter the carriers and change their bands, which this calculation leaves out. The electrons are so heavy that they may hop, and the Seebeck coefficient of a band then doesn't apply. The bands are taken as rigid, and as they are at 0 K. Whether the crystal can be doped so far, or survives these temperatures, isn't decided here.
